# The search for the structures of ZnFeNiI6

The nominal charges in ZnFeNiI6 are Zn +2, Fe +2, Ni +2 and I -1. A search relaxed 33312 starts, in cells of up to 63 atoms, and found 2955 distinct states, numbered from the lowest. These energies come from a learned interatomic potential, not from DFT, and are for static structures at zero pressure. They are in meV per atom above the lowest state. A structure is given by its space group, its conventional cell in Å and degrees, and one atom of each site, with its Wyckoff position and fractional coordinates. Wave vectors and meshes refer to the primitive cell that was calculated, which isn't always the one printed. An atom's neighbours are those within 1.2 times the distance of its nearest, with each distance scaled by the two atoms' covalent radii, and any within the sum of those radii.

## The course of the search

Of the states, 226 lie within 5 meV/atom of the lowest, 306 within 10, 1799 within 25, 2056 within 50 and 2922 within 100. After the first search, 3 more lineages each began from starts of their own, and then all were merged. Before the merger the first search ended at +0.3 meV/atom, and the others at +9.9, +18.9 and +18.9. No start reached the lowest state directly: it came from changing or reordering another, so a lower state may well exist. Within 50 meV/atom of it, starts reached 2041 states, 1416 of them only once and 169 twice. By the Chao1 estimate about 5893 more in that range were missed.

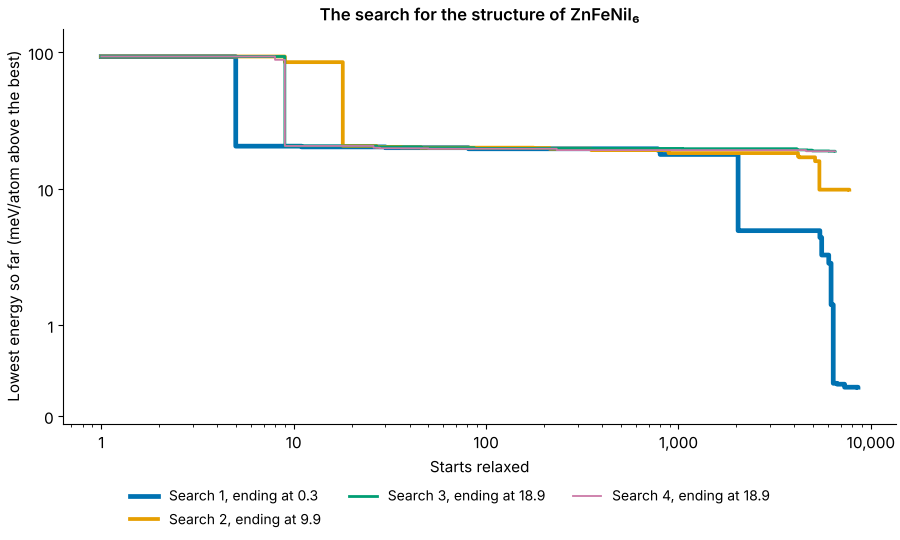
The lowest energy against the number of starts in 4 independent searches, which ended at 0.3, 9.9, 18.9 and 18.9 meV/atom above the lowest state. They were then merged, and 3,960 more starts, not shown, lowered it by 0.3 meV/atom. The energy axis is linear up to 1 meV/atom and logarithmic above.

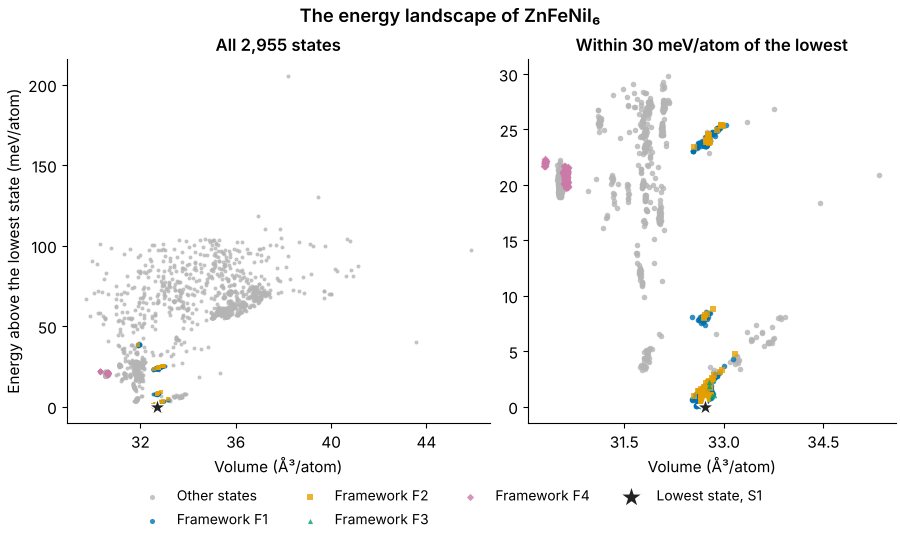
The energy and volume of the 2,955 states that the search relaxed fully, of which 1,970 lie within 30 meV/atom of the lowest. The lowest, S1, has space group P1 and 32.71 Å³/atom. Only the lower starts were followed to the end, so high states are under-counted. A framework's colour marks any state that loosely matches its geometry, in a cell of any size.

## The low-lying structures

S1, with 54 atoms in the cell that was calculated:
P1; a 4.026, b 20.660, c 21.824, α 77.8, β 84.7, γ 90.0
Zn 0.572 0.861 0.855
Zn 0.523 0.004 0.957
Zn 0.571 0.194 0.856
Zn 0.521 0.339 0.955
Zn 0.574 0.527 0.853
Zn 0.524 0.672 0.954
Fe 0.720 0.057 0.559
Fe 0.220 0.890 0.559
Fe 0.380 0.294 0.246
Fe 0.721 0.395 0.559
Fe 0.878 0.463 0.249
Fe 0.220 0.226 0.560
Ni 0.221 0.561 0.557
Ni 0.379 0.960 0.248
Ni 0.879 0.125 0.248
Ni 0.379 0.632 0.248
Ni 0.721 0.724 0.558
Ni 0.879 0.795 0.249
I 0.182 0.322 0.636
I 0.258 0.469 0.484
I 0.106 0.496 0.789
I 0.844 0.890 0.320
I 0.344 0.055 0.319
I 0.917 0.369 0.170
I 0.758 0.299 0.484
I 0.990 0.278 0.019
I 0.513 0.127 0.971
I 0.580 0.989 0.841
I 0.414 0.865 0.178
I 0.682 0.153 0.635
I 0.185 0.654 0.629
I 0.257 0.794 0.485
I 0.104 0.829 0.791
I 0.842 0.219 0.320
I 0.341 0.389 0.323
I 0.915 0.703 0.177
I 0.757 0.631 0.486
I 0.991 0.612 0.018
I 0.516 0.461 0.969
I 0.579 0.323 0.840
I 0.415 0.194 0.175
I 0.685 0.493 0.630
I 0.182 0.985 0.636
I 0.258 0.131 0.484
I 0.103 0.162 0.792
I 0.842 0.562 0.321
I 0.343 0.725 0.320
I 0.915 0.031 0.176
I 0.758 0.963 0.483
I 0.991 0.944 0.021
I 0.515 0.794 0.970
I 0.580 0.656 0.839
I 0.415 0.538 0.175
I 0.683 0.815 0.633
Zn has 4 I at 2.59–2.61 Å; Fe has 6 I at 2.79–2.84 Å; Ni has 6 I at 2.71–2.77 Å.
Volume 32.71 Å³/atom. Energy 0.0 meV/atom.
By those neighbours, the Zn polyhedra share corners with one another and form sheets; the Fe polyhedra share edges with one another and form chains; the Ni polyhedra share edges with one another and form chains. All the bonds between cations and anions together form sheets.

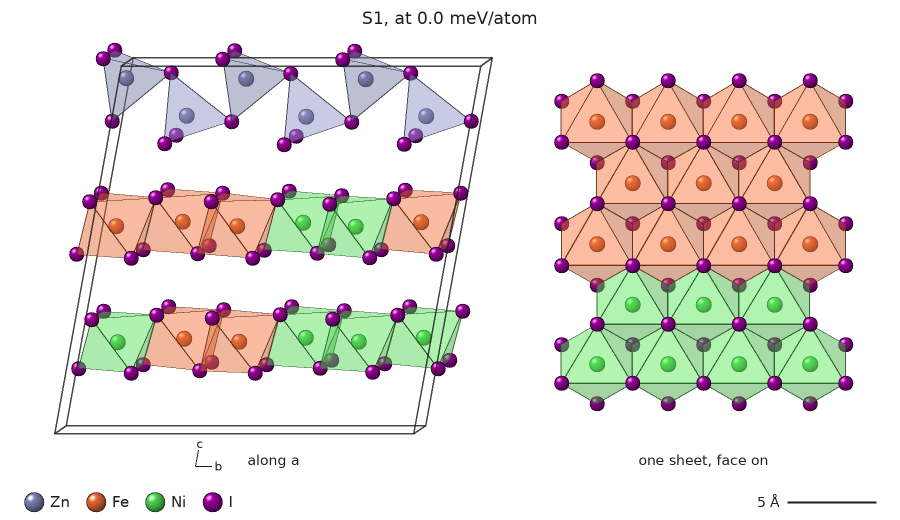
S1, at 0.0 meV/atom, seen along a (left) and as one sheet, face on (right), with its conventional cell outlined. Polyhedra are drawn round Zn, Fe and Ni.

S2, with 36 atoms in the cell that was calculated:
P1; a 4.026, b 13.775, c 21.726, α 77.8, β 84.7, γ 90.0
Zn 0.170 0.195 0.251
Zn 0.221 0.478 0.151
Zn 0.171 0.694 0.252
Zn 0.221 0.978 0.151
Fe 0.022 0.130 0.546
Fe 0.522 0.877 0.548
Fe 0.367 0.606 0.861
Fe 0.023 0.627 0.546
Ni 0.868 0.353 0.859
Ni 0.522 0.377 0.547
Ni 0.367 0.107 0.859
Ni 0.867 0.859 0.859
I 0.060 0.986 0.472
I 0.986 0.274 0.620
I 0.639 0.603 0.316
I 0.904 0.543 0.786
I 0.403 0.801 0.787
I 0.331 0.409 0.931
I 0.484 0.021 0.623
I 0.753 0.429 0.087
I 0.228 0.171 0.135
I 0.163 0.377 0.267
I 0.830 0.671 0.935
I 0.560 0.241 0.471
I 0.059 0.480 0.474
I 0.984 0.767 0.624
I 0.638 0.104 0.315
I 0.903 0.048 0.788
I 0.403 0.295 0.787
I 0.332 0.917 0.929
I 0.485 0.516 0.621
I 0.753 0.929 0.087
I 0.228 0.671 0.136
I 0.163 0.877 0.267
I 0.832 0.165 0.931
I 0.561 0.737 0.470
Zn has 4 I at 2.60–2.61 Å; Fe has 6 I at 2.79–2.83 Å; Ni has 6 I at 2.73–2.77 Å.
Volume 32.58 Å³/atom. Energy +0.1 meV/atom.
By those neighbours, the Zn polyhedra share corners with one another and form sheets; the Fe polyhedra share edges with one another and form chains; the Ni polyhedra share edges with one another and form chains. All the bonds between cations and anions together form sheets.

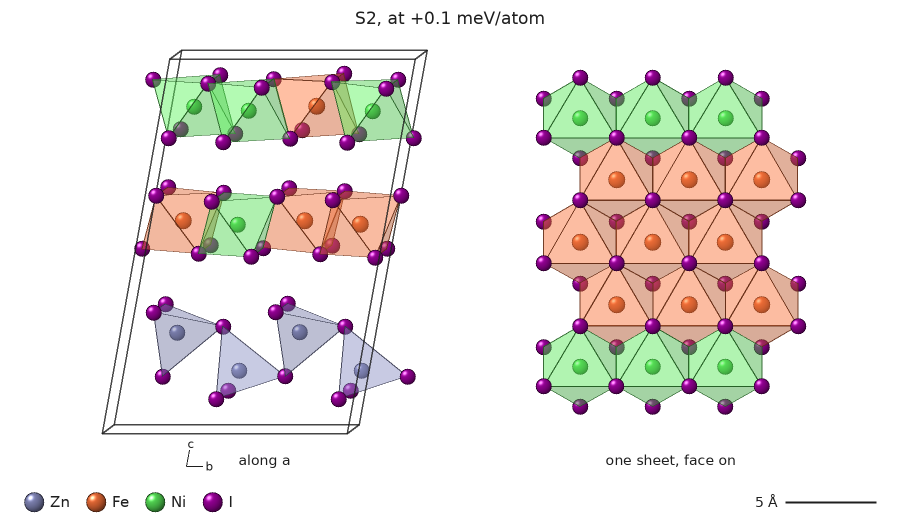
S2, at +0.1 meV/atom, seen along a (left) and as one sheet, face on (right), with its conventional cell outlined. Polyhedra are drawn round Zn, Fe and Ni.

S3, with 36 atoms in the cell that was calculated:
P1; a 4.026, b 13.777, c 21.177, α 86.9, β 90.0, γ 90.0
Zn 0.990 0.394 0.748
Zn 0.991 0.136 0.849
Zn 0.989 0.893 0.749
Zn 0.991 0.635 0.850
Fe 0.989 0.886 0.453
Fe 0.489 0.139 0.452
Fe 0.990 0.081 0.139
Fe 0.989 0.389 0.454
Ni 0.490 0.335 0.141
Ni 0.489 0.638 0.453
Ni 0.990 0.582 0.141
Ni 0.490 0.830 0.141
I 0.989 0.048 0.528
I 0.989 0.723 0.380
I 0.490 0.470 0.684
I 0.490 0.163 0.214
I 0.990 0.905 0.213
I 0.990 0.261 0.068
I 0.490 0.976 0.376
I 0.491 0.200 0.913
I 0.990 0.446 0.864
I 0.991 0.208 0.733
I 0.490 0.998 0.065
I 0.489 0.794 0.528
I 0.989 0.554 0.526
I 0.989 0.229 0.377
I 0.490 0.968 0.685
I 0.490 0.658 0.212
I 0.990 0.411 0.212
I 0.990 0.753 0.070
I 0.489 0.481 0.379
I 0.491 0.700 0.914
I 0.990 0.947 0.865
I 0.991 0.707 0.734
I 0.490 0.505 0.069
I 0.489 0.298 0.531
Zn has 4 I at 2.60–2.61 Å; Fe has 6 I at 2.79–2.83 Å; Ni has 6 I at 2.73–2.77 Å.
Volume 32.58 Å³/atom. Energy +0.1 meV/atom.
By those neighbours, the Zn polyhedra share corners with one another and form sheets; the Fe polyhedra share edges with one another and form chains; the Ni polyhedra share edges with one another and form chains. All the bonds between cations and anions together form sheets.

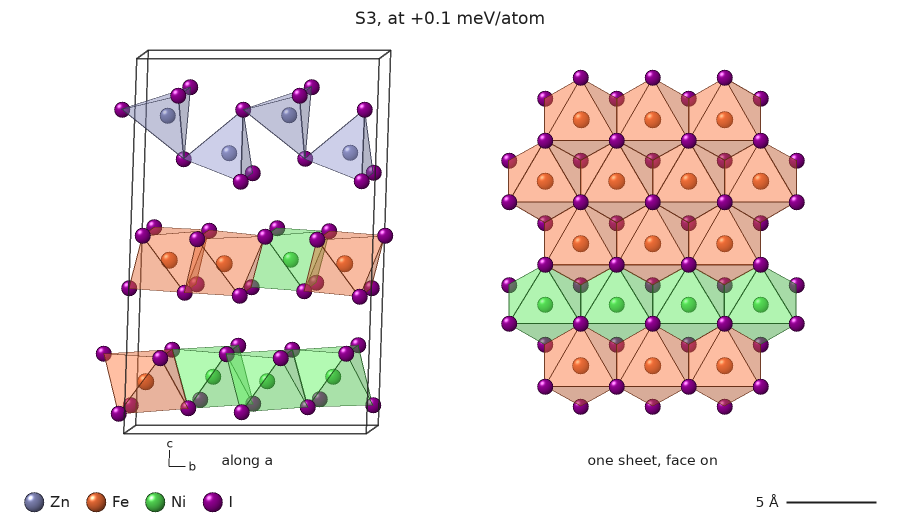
S3, at +0.1 meV/atom, seen along a (left) and as one sheet, face on (right), with its conventional cell outlined. Polyhedra are drawn round Zn, Fe and Ni.

S4, with 36 atoms in the cell that was calculated:
Pm; a 13.774, b 4.026, c 21.209, α 90.0, β 92.2, γ 90.0
Zn 1b 0.893 0.500 0.550
Zn 1b 0.637 0.500 0.450
Zn 1b 0.393 0.500 0.550
Zn 1b 0.138 0.500 0.449
Fe 1b 0.585 0.500 0.154
Fe 1a 0.837 0.000 0.153
Fe 1b 0.567 0.500 0.842
Fe 1b 0.088 0.500 0.155
Ni 1a 0.819 0.000 0.843
Ni 1a 0.337 0.000 0.154
Ni 1a 0.314 0.000 0.843
Ni 1b 0.067 0.500 0.843
I 1b 0.897 0.500 0.773
I 1a 0.989 0.000 0.914
I 1a 0.966 0.000 0.614
I 1b 0.917 0.500 0.077
I 1a 0.664 0.000 0.077
I 1b 0.758 0.500 0.228
I 1b 0.742 0.500 0.915
I 1a 0.703 0.000 0.385
I 1b 0.949 0.500 0.434
I 1b 0.706 0.500 0.565
I 1a 0.503 0.000 0.229
I 1a 0.651 0.000 0.767
I 1b 0.390 0.500 0.771
I 1a 0.484 0.000 0.916
I 1a 0.467 0.000 0.614
I 1b 0.411 0.500 0.081
I 1a 0.169 0.000 0.080
I 1b 0.263 0.500 0.227
I 1b 0.236 0.500 0.914
I 1a 0.203 0.000 0.384
I 1b 0.448 0.500 0.434
I 1b 0.206 0.500 0.564
I 1a 0.008 0.000 0.231
I 1a 0.145 0.000 0.771
Zn has 4 I at 2.60–2.61 Å; Fe has 6 I at 2.79–2.83 Å; Ni has 6 I at 2.73–2.76 Å.
Volume 32.64 Å³/atom. Energy +0.1 meV/atom.
By those neighbours, the Zn polyhedra share corners with one another and form sheets; the Fe polyhedra share edges with one another and form chains; the Ni polyhedra share edges with one another and form chains. All the bonds between cations and anions together form sheets.

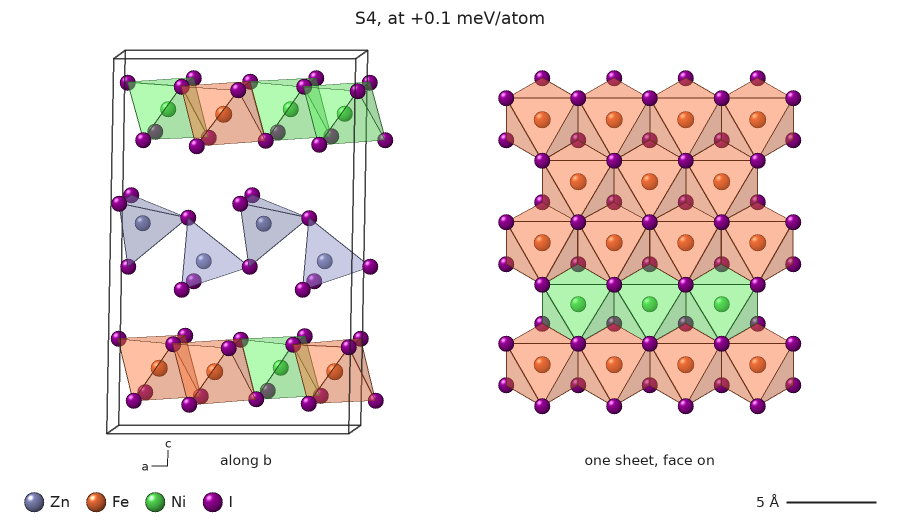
S4, at +0.1 meV/atom, seen along b (left) and as one sheet, face on (right), with its conventional cell outlined. Polyhedra are drawn round Zn, Fe and Ni.

S5, with 36 atoms in the cell that was calculated:
Pm; a 13.773, b 4.026, c 21.192, α 90.0, β 93.0, γ 90.0
Zn 1b 0.532 0.500 0.749
Zn 1b 0.790 0.500 0.849
Zn 1b 0.032 0.500 0.748
Zn 1b 0.290 0.500 0.849
Fe 1b 0.038 0.500 0.454
Fe 1a 0.289 0.000 0.452
Fe 1b 0.845 0.500 0.140
Fe 1b 0.541 0.500 0.454
Ni 1a 0.097 0.000 0.142
Ni 1a 0.789 0.000 0.453
Ni 1b 0.345 0.500 0.141
Ni 1a 0.592 0.000 0.141
I 1b 0.874 0.500 0.526
I 1b 0.198 0.500 0.377
I 1a 0.956 0.000 0.684
I 1a 0.269 0.000 0.213
I 1b 0.021 0.500 0.214
I 1b 0.666 0.500 0.069
I 1a 0.451 0.000 0.377
I 1a 0.225 0.000 0.914
I 1b 0.479 0.500 0.865
I 1b 0.719 0.500 0.734
I 1a 0.422 0.000 0.069
I 1a 0.633 0.000 0.529
I 1b 0.378 0.500 0.528
I 1b 0.704 0.500 0.380
I 1a 0.458 0.000 0.685
I 1a 0.763 0.000 0.214
I 1b 0.516 0.500 0.213
I 1b 0.173 0.500 0.071
I 1a 0.946 0.000 0.379
I 1a 0.726 0.000 0.913
I 1b 0.980 0.500 0.864
I 1b 0.218 0.500 0.733
I 1a 0.928 0.000 0.065
I 1a 0.129 0.000 0.530
Zn has 4 I at 2.60–2.61 Å; Fe has 6 I at 2.79–2.83 Å; Ni has 6 I at 2.73–2.77 Å.
Volume 32.60 Å³/atom. Energy +0.1 meV/atom.
By those neighbours, the Zn polyhedra share corners with one another and form sheets; the Fe polyhedra share edges with one another and form chains; the Ni polyhedra share edges with one another and form chains. All the bonds between cations and anions together form sheets.

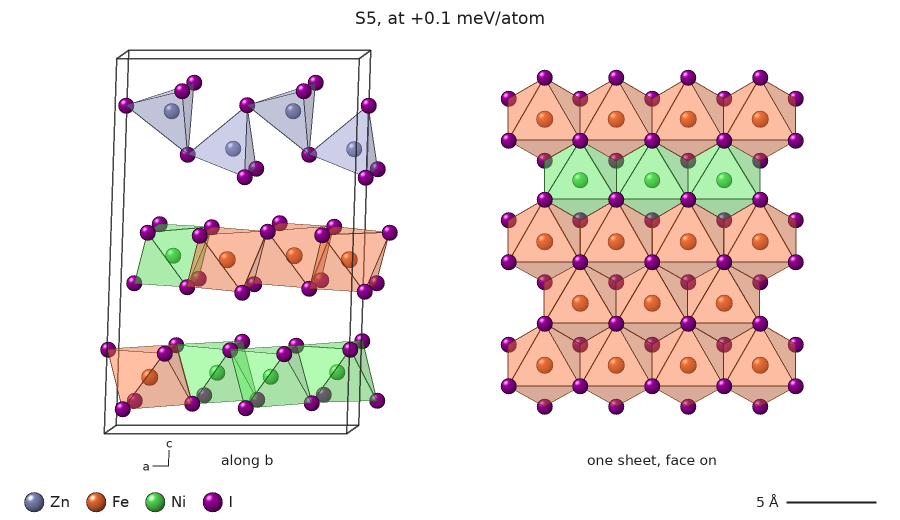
S5, at +0.1 meV/atom, seen along b (left) and as one sheet, face on (right), with its conventional cell outlined. Polyhedra are drawn round Zn, Fe and Ni.

S6, with 36 atoms in the cell that was calculated:
P1; a 4.026, b 13.775, c 21.735, α 102.1, β 95.3, γ 90.0
Zn 0.581 0.196 0.749
Zn 0.631 0.480 0.850
Zn 0.580 0.697 0.750
Zn 0.631 0.980 0.850
Fe 0.429 0.127 0.455
Fe 0.928 0.377 0.453
Fe 0.771 0.606 0.140
Fe 0.429 0.630 0.454
Ni 0.273 0.858 0.142
Ni 0.929 0.877 0.454
Ni 0.773 0.107 0.142
Ni 0.273 0.354 0.142
I 0.465 0.980 0.526
I 0.390 0.267 0.377
I 0.049 0.104 0.685
I 0.308 0.048 0.214
I 0.809 0.801 0.214
I 0.737 0.409 0.069
I 0.891 0.521 0.378
I 0.163 0.932 0.914
I 0.639 0.173 0.865
I 0.573 0.379 0.734
I 0.237 0.165 0.070
I 0.966 0.741 0.529
I 0.467 0.486 0.529
I 0.392 0.774 0.381
I 0.048 0.606 0.686
I 0.309 0.544 0.214
I 0.808 0.295 0.213
I 0.738 0.917 0.072
I 0.892 0.016 0.380
I 0.162 0.431 0.914
I 0.638 0.673 0.866
I 0.573 0.879 0.734
I 0.234 0.671 0.065
I 0.967 0.237 0.531
Zn has 4 I at 2.60–2.61 Å; Fe has 6 I at 2.80–2.83 Å; Ni has 6 I at 2.73–2.77 Å.
Volume 32.59 Å³/atom. Energy +0.1 meV/atom.
By those neighbours, the Zn polyhedra share corners with one another and form sheets; the Fe polyhedra share edges with one another and form chains; the Ni polyhedra share edges with one another and form chains. All the bonds between cations and anions together form sheets.

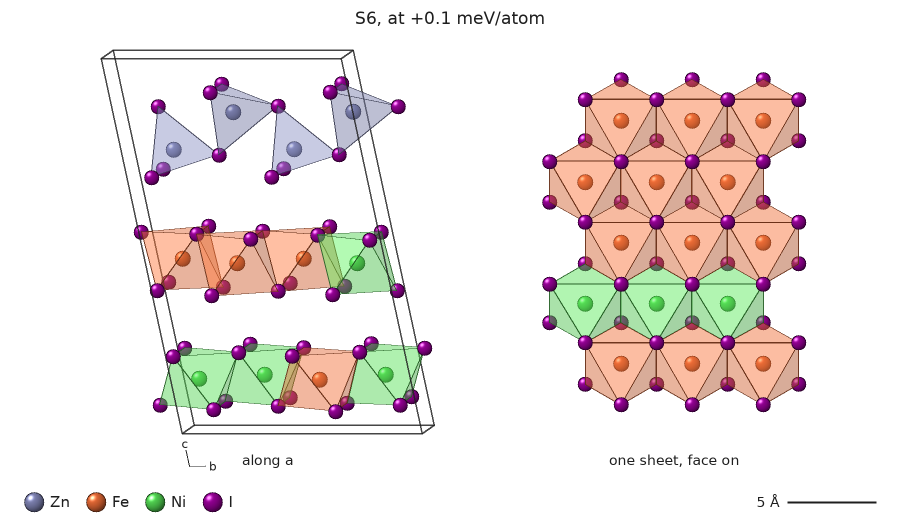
S6, at +0.1 meV/atom, seen along a (left) and as one sheet, face on (right), with its conventional cell outlined. Polyhedra are drawn round Zn, Fe and Ni.

S7, with 54 atoms in the cell that was calculated:
P1; a 6.879, b 12.090, c 21.608, α 79.2, β 87.9, γ 90.0
Zn 0.210 0.151 0.547
Zn 0.722 0.185 0.446
Zn 0.210 0.484 0.546
Zn 0.722 0.518 0.446
Zn 0.210 0.817 0.547
Zn 0.722 0.851 0.446
Fe 0.858 0.054 0.844
Fe 0.359 0.551 0.845
Fe 0.858 0.385 0.843
Fe 0.819 0.615 0.156
Fe 0.359 0.887 0.845
Fe 0.858 0.719 0.844
Ni 0.359 0.219 0.844
Ni 0.819 0.280 0.155
Ni 0.317 0.447 0.155
Ni 0.318 0.784 0.155
Ni 0.819 0.950 0.155
Ni 0.318 0.115 0.154
I 0.205 0.081 0.770
I 0.023 0.194 0.918
I 0.063 0.296 0.611
I 0.159 0.305 0.084
I 0.658 0.468 0.083
I 0.476 0.257 0.225
I 0.513 0.033 0.918
I 0.591 0.373 0.382
I 0.100 0.190 0.431
I 0.585 0.146 0.561
I 0.981 0.419 0.228
I 0.691 0.244 0.768
I 0.205 0.406 0.770
I 0.014 0.526 0.920
I 0.064 0.629 0.611
I 0.167 0.639 0.082
I 0.658 0.811 0.083
I 0.466 0.591 0.227
I 0.513 0.356 0.918
I 0.590 0.706 0.382
I 0.100 0.523 0.431
I 0.584 0.479 0.561
I 0.982 0.762 0.228
I 0.700 0.578 0.767
I 0.203 0.744 0.769
I 0.014 0.861 0.920
I 0.065 0.963 0.611
I 0.159 0.973 0.084
I 0.662 0.139 0.084
I 0.476 0.926 0.225
I 0.516 0.694 0.920
I 0.591 0.039 0.382
I 0.100 0.856 0.432
I 0.585 0.813 0.562
I 0.979 0.091 0.227
I 0.700 0.912 0.767
Zn has 4 I at 2.59–2.61 Å; Fe has 6 I at 2.80–2.84 Å; Ni has 6 I at 2.74–2.77 Å.
Volume 32.67 Å³/atom. Energy +0.2 meV/atom.
By those neighbours, the Zn polyhedra share corners with one another and form sheets; the Fe polyhedra share edges with one another and form isolated groups and sheets; the Ni polyhedra share edges with one another and form isolated groups and sheets. All the bonds between cations and anions together form sheets.

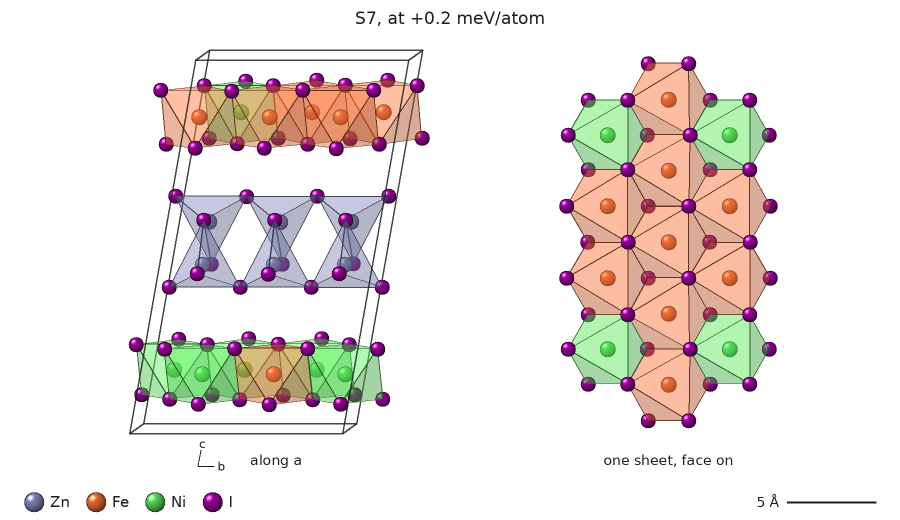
S7, at +0.2 meV/atom, seen along a (left) and as one sheet, face on (right), with its conventional cell outlined. Polyhedra are drawn round Zn, Fe and Ni.

S8, with 54 atoms in the cell that was calculated:
Cm; a 43.393, b 4.026, c 20.652, α 90.0, β 102.0, γ 90.0
Zn 2a 0.428 0.000 0.140
Zn 2a 0.478 0.000 0.996
Zn 2a 0.427 0.000 0.807
Zn 2a 0.478 0.000 0.663
Zn 2a 0.428 0.000 0.474
Zn 2a 0.478 0.000 0.329
Fe 2a 0.279 0.000 0.937
Fe 2a 0.279 0.500 0.439
Fe 2a 0.279 0.000 0.606
Fe 2a 0.279 0.500 0.103
Fe 2a 0.122 0.500 0.370
Fe 2a 0.279 0.000 0.271
Ni 2a 0.279 0.500 0.771
Ni 2a 0.124 0.500 0.036
Ni 2a 0.123 0.000 0.203
Ni 2a 0.124 0.500 0.706
Ni 2a 0.124 0.000 0.872
Ni 2a 0.124 0.000 0.541
I 2a 0.318 0.500 0.008
I 2a 0.242 0.500 0.863
I 2a 0.395 0.500 0.839
I 2a 0.159 0.000 0.107
I 2a 0.159 0.500 0.273
I 2a 0.088 0.000 0.965
I 2a 0.242 0.000 0.703
I 2a 0.010 0.000 0.056
I 2a 0.485 0.000 0.873
I 2a 0.420 0.000 0.012
I 2a 0.088 0.500 0.132
I 2a 0.315 0.000 0.839
I 2a 0.316 0.500 0.679
I 2a 0.241 0.500 0.534
I 2a 0.396 0.500 0.506
I 2a 0.159 0.000 0.776
I 2a 0.160 0.500 0.942
I 2a 0.088 0.000 0.635
I 2a 0.241 0.000 0.366
I 2a 0.010 0.000 0.723
I 2a 0.486 0.000 0.541
I 2a 0.420 0.000 0.678
I 2a 0.089 0.500 0.802
I 2a 0.317 0.000 0.511
I 2a 0.317 0.500 0.344
I 2a 0.241 0.500 0.199
I 2a 0.396 0.500 0.173
I 2a 0.160 0.000 0.445
I 2a 0.159 0.500 0.611
I 2a 0.085 0.000 0.295
I 2a 0.241 0.000 0.031
I 2a 0.010 0.000 0.390
I 2a 0.486 0.000 0.207
I 2a 0.420 0.000 0.345
I 2a 0.087 0.500 0.472
I 2a 0.317 0.000 0.176
Zn has 4 I at 2.60–2.61 Å; Fe has 6 I at 2.78–2.84 Å; Ni has 6 I at 2.73–2.77 Å.
Volume 32.68 Å³/atom. Energy +0.3 meV/atom.
By those neighbours, the Zn polyhedra share corners with one another and form sheets; the Fe polyhedra share edges with one another and form chains; the Ni polyhedra share edges with one another and form chains. All the bonds between cations and anions together form sheets.

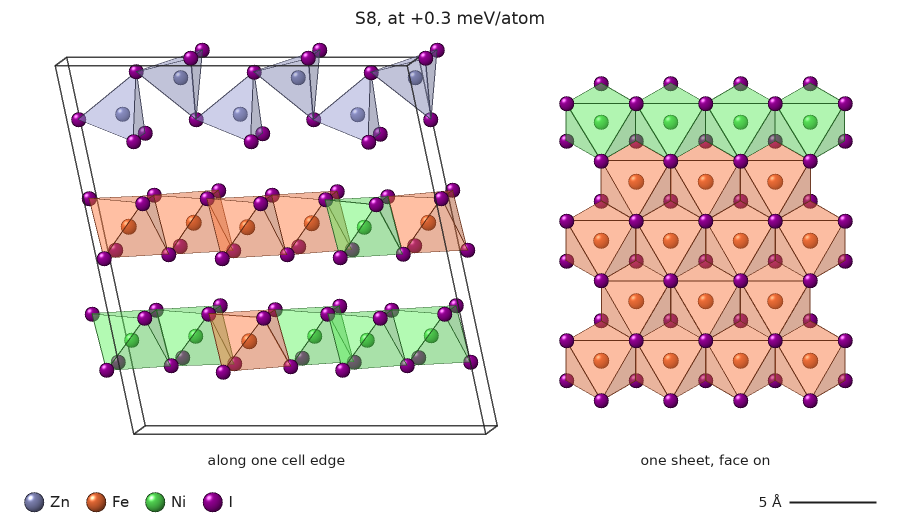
S8, at +0.3 meV/atom, seen along one cell edge (left) and as one sheet, face on (right), with its smallest cell outlined. Polyhedra are drawn round Zn, Fe and Ni where four to nine neighbours enclose it.

S9, with 54 atoms in the cell that was calculated:
P1; a 6.879, b 12.090, c 21.611, α 79.3, β 87.8, γ 90.0
Zn 0.210 0.817 0.547
Zn 0.721 0.184 0.446
Zn 0.209 0.151 0.547
Zn 0.722 0.517 0.446
Zn 0.210 0.484 0.547
Zn 0.722 0.851 0.446
Fe 0.857 0.720 0.844
Fe 0.358 0.552 0.845
Fe 0.857 0.054 0.844
Fe 0.819 0.281 0.156
Fe 0.358 0.887 0.845
Fe 0.858 0.385 0.844
Ni 0.358 0.219 0.844
Ni 0.819 0.946 0.156
Ni 0.317 0.450 0.155
Ni 0.317 0.782 0.155
Ni 0.819 0.616 0.155
Ni 0.317 0.113 0.155
I 0.203 0.745 0.769
I 0.013 0.861 0.920
I 0.064 0.963 0.611
I 0.159 0.971 0.084
I 0.658 0.476 0.083
I 0.465 0.257 0.227
I 0.513 0.032 0.919
I 0.590 0.372 0.382
I 0.100 0.855 0.432
I 0.584 0.146 0.561
I 0.981 0.085 0.229
I 0.691 0.245 0.769
I 0.205 0.082 0.770
I 0.023 0.195 0.919
I 0.062 0.296 0.611
I 0.167 0.305 0.083
I 0.661 0.805 0.084
I 0.475 0.592 0.225
I 0.514 0.357 0.919
I 0.591 0.706 0.382
I 0.099 0.189 0.431
I 0.584 0.479 0.562
I 0.981 0.429 0.228
I 0.700 0.578 0.767
I 0.205 0.406 0.770
I 0.013 0.527 0.920
I 0.065 0.629 0.611
I 0.158 0.639 0.084
I 0.659 0.134 0.083
I 0.475 0.924 0.225
I 0.515 0.694 0.920
I 0.590 0.038 0.382
I 0.100 0.522 0.431
I 0.585 0.812 0.562
I 0.978 0.757 0.227
I 0.700 0.912 0.767
Zn has 4 I at 2.59–2.61 Å; Fe has 6 I at 2.80–2.84 Å; Ni has 6 I at 2.74–2.77 Å.
Volume 32.67 Å³/atom. Energy +0.3 meV/atom.
By those neighbours, the Zn polyhedra share corners with one another and form sheets; the Fe polyhedra share edges with one another and form isolated groups and sheets; the Ni polyhedra share edges with one another and form isolated groups and sheets. All the bonds between cations and anions together form sheets.

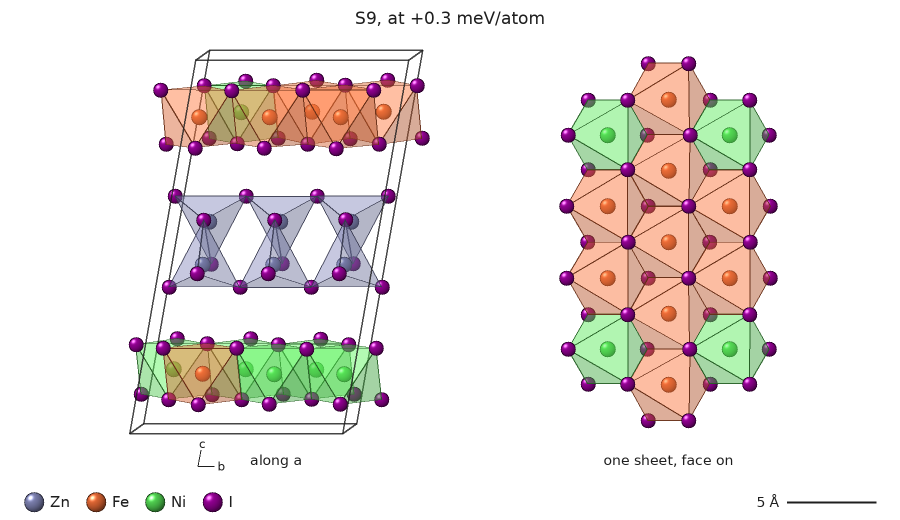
S9, at +0.3 meV/atom, seen along a (left) and as one sheet, face on (right), with its conventional cell outlined. Polyhedra are drawn round Zn, Fe and Ni.

S10, with 36 atoms in the cell that was calculated:
Pm; a 13.772, b 4.026, c 21.270, α 90.0, β 93.0, γ 90.0
Zn 1a 0.396 0.000 0.256
Zn 1a 0.137 0.000 0.156
Zn 1a 0.894 0.000 0.255
Zn 1a 0.637 0.000 0.154
Fe 1a 0.886 0.000 0.549
Fe 1b 0.141 0.500 0.551
Fe 1a 0.079 0.000 0.862
Fe 1b 0.334 0.500 0.860
Ni 1a 0.390 0.000 0.550
Ni 1b 0.637 0.500 0.550
Ni 1a 0.583 0.000 0.861
Ni 1b 0.830 0.500 0.861
I 1a 0.050 0.000 0.475
I 1a 0.722 0.000 0.623
I 1b 0.470 0.500 0.320
I 1b 0.158 0.500 0.786
I 1a 0.904 0.000 0.788
I 1a 0.256 0.000 0.936
I 1b 0.976 0.500 0.625
I 1b 0.201 0.500 0.091
I 1a 0.448 0.000 0.140
I 1a 0.208 0.000 0.271
I 1b 0.997 0.500 0.937
I 1b 0.792 0.500 0.474
I 1a 0.550 0.000 0.479
I 1a 0.234 0.000 0.625
I 1b 0.969 0.500 0.319
I 1b 0.659 0.500 0.789
I 1a 0.415 0.000 0.786
I 1a 0.754 0.000 0.931
I 1b 0.478 0.500 0.621
I 1b 0.701 0.500 0.090
I 1a 0.948 0.000 0.140
I 1a 0.708 0.000 0.270
I 1b 0.509 0.500 0.934
I 1b 0.304 0.500 0.477
Zn has 4 I at 2.60–2.61 Å; Fe has 6 I at 2.80–2.83 Å; Ni has 6 I at 2.72–2.77 Å.
Volume 32.71 Å³/atom. Energy +0.3 meV/atom.
By those neighbours, the Zn polyhedra share corners with one another and form sheets; the Fe polyhedra share edges with one another and form chains; the Ni polyhedra share edges with one another and form chains. All the bonds between cations and anions together form sheets.

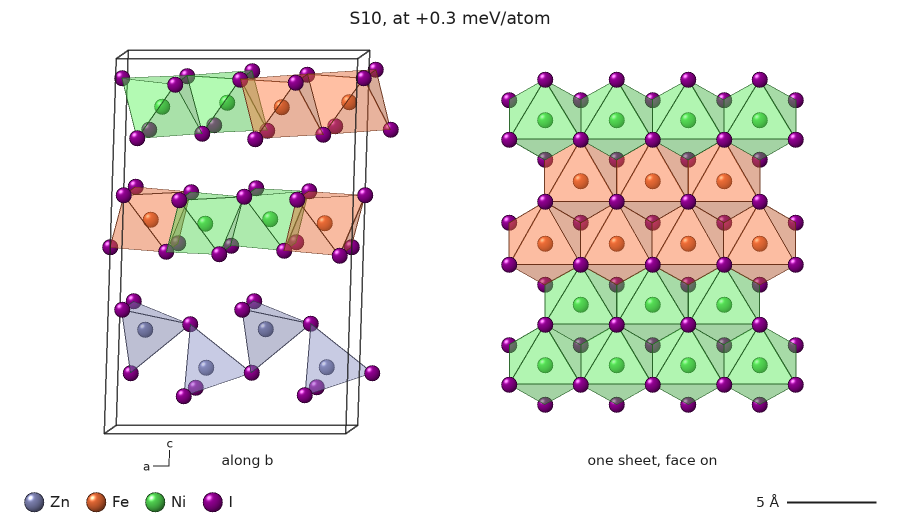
S10, at +0.3 meV/atom, seen along b (left) and as one sheet, face on (right), with its conventional cell outlined. Polyhedra are drawn round Zn, Fe and Ni.

S11, with 36 atoms in the cell that was calculated:
Pm; a 13.772, b 4.026, c 21.263, α 90.0, β 92.9, γ 90.0
Zn 1a 0.601 0.000 0.746
Zn 1a 0.859 0.000 0.847
Zn 1a 0.102 0.000 0.747
Zn 1a 0.359 0.000 0.847
Fe 1a 0.111 0.000 0.454
Fe 1b 0.856 0.500 0.451
Fe 1b 0.664 0.500 0.142
Fe 1a 0.412 0.000 0.139
Ni 1a 0.916 0.000 0.141
Ni 1a 0.606 0.000 0.452
Ni 1b 0.360 0.500 0.453
Ni 1b 0.161 0.500 0.141
I 1a 0.946 0.000 0.527
I 1a 0.274 0.000 0.380
I 1b 0.526 0.500 0.682
I 1b 0.842 0.500 0.214
I 1a 0.086 0.000 0.212
I 1a 0.745 0.000 0.068
I 1b 0.020 0.500 0.377
I 1b 0.795 0.500 0.911
I 1a 0.548 0.000 0.862
I 1a 0.788 0.000 0.731
I 1b 0.991 0.500 0.069
I 1b 0.204 0.500 0.528
I 1a 0.447 0.000 0.523
I 1a 0.763 0.000 0.377
I 1b 0.027 0.500 0.683
I 1b 0.331 0.500 0.214
I 1a 0.584 0.000 0.217
I 1a 0.234 0.000 0.068
I 1b 0.519 0.500 0.381
I 1b 0.294 0.500 0.911
I 1a 0.048 0.000 0.862
I 1a 0.288 0.000 0.732
I 1b 0.492 0.500 0.064
I 1b 0.693 0.500 0.525
Zn has 4 I at 2.60–2.61 Å; Fe has 6 I at 2.81–2.84 Å; Ni has 6 I at 2.72–2.77 Å.
Volume 32.70 Å³/atom. Energy +0.3 meV/atom.
By those neighbours, the Zn polyhedra share corners with one another and form sheets; the Fe polyhedra share edges with one another and form chains; the Ni polyhedra share edges with one another and form chains. All the bonds between cations and anions together form sheets.

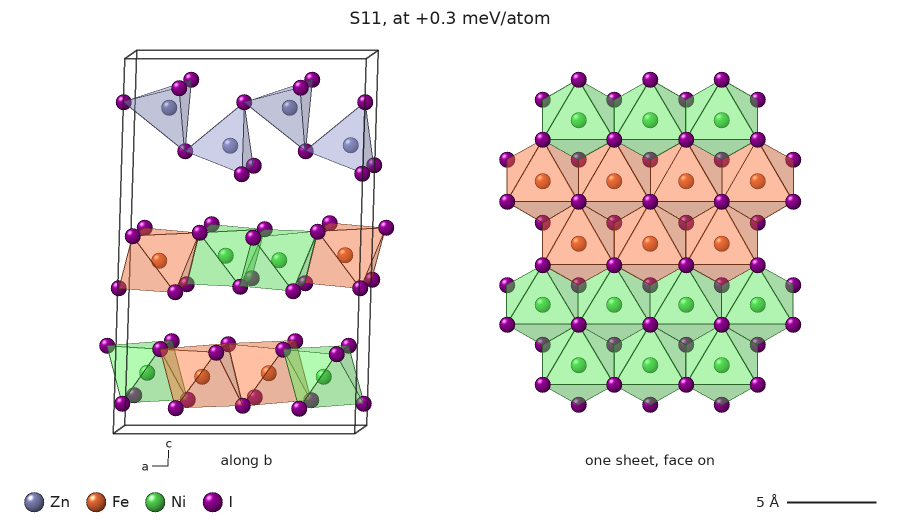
S11, at +0.3 meV/atom, seen along b (left) and as one sheet, face on (right), with its conventional cell outlined. Polyhedra are drawn round Zn, Fe and Ni.

S12, with 54 atoms in the cell that was calculated:
P1; a 6.886, b 12.087, c 21.549, α 100.8, β 92.2, γ 90.0
Zn 0.786 0.848 0.545
Zn 0.274 0.814 0.445
Zn 0.786 0.515 0.546
Zn 0.274 0.481 0.445
Zn 0.785 0.181 0.546
Zn 0.274 0.148 0.445
Fe 0.137 0.946 0.841
Fe 0.177 0.719 0.154
Fe 0.636 0.447 0.842
Fe 0.137 0.615 0.841
Fe 0.177 0.383 0.154
Fe 0.137 0.278 0.841
Ni 0.636 0.782 0.842
Ni 0.679 0.550 0.153
Ni 0.678 0.216 0.153
Ni 0.636 0.112 0.842
Ni 0.176 0.051 0.154
Ni 0.678 0.885 0.153
I 0.787 0.922 0.769
I 0.973 0.806 0.916
I 0.933 0.703 0.610
I 0.829 0.693 0.080
I 0.341 0.526 0.079
I 0.529 0.742 0.225
I 0.485 0.971 0.915
I 0.406 0.626 0.381
I 0.896 0.809 0.430
I 0.412 0.853 0.561
I 0.012 0.576 0.229
I 0.303 0.755 0.766
I 0.789 0.593 0.768
I 0.982 0.472 0.918
I 0.931 0.370 0.611
I 0.829 0.359 0.080
I 0.337 0.188 0.080
I 0.529 0.407 0.225
I 0.482 0.643 0.916
I 0.406 0.293 0.381
I 0.896 0.476 0.430
I 0.411 0.520 0.561
I 0.014 0.237 0.227
I 0.294 0.421 0.765
I 0.789 0.251 0.768
I 0.973 0.137 0.916
I 0.933 0.036 0.610
I 0.838 0.027 0.082
I 0.337 0.864 0.080
I 0.519 0.074 0.224
I 0.482 0.300 0.916
I 0.406 0.960 0.381
I 0.896 0.143 0.430
I 0.411 0.186 0.561
I 0.014 0.913 0.227
I 0.303 0.087 0.766
Zn has 4 I at 2.60–2.61 Å; Fe has 6 I at 2.80–2.84 Å; Ni has 6 I at 2.74–2.77 Å.
Volume 32.60 Å³/atom. Energy +0.3 meV/atom.
By those neighbours, the Zn polyhedra share corners with one another and form sheets; the Fe polyhedra share edges with one another and form isolated groups and sheets; the Ni polyhedra share edges with one another and form isolated groups and sheets. All the bonds between cations and anions together form sheets.

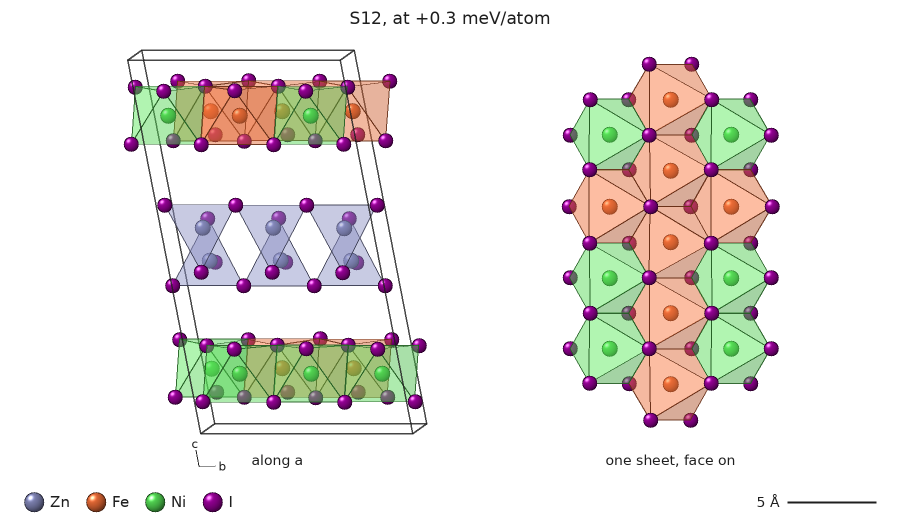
S12, at +0.3 meV/atom, seen along a (left) and as one sheet, face on (right), with its conventional cell outlined. Polyhedra are drawn round Zn, Fe and Ni.

S13, with 18 atoms in the cell that was calculated:
P1; a 4.027, b 6.879, c 21.448, α 96.1, β 95.4, γ 90.0
Zn 0.590 0.775 0.546
Zn 0.540 0.242 0.446
Fe 0.242 0.980 0.845
Fe 0.742 0.481 0.845
Ni 0.897 0.584 0.155
Ni 0.398 0.083 0.156
I 0.704 0.122 0.769
I 0.280 0.339 0.921
I 0.123 0.936 0.611
I 0.862 0.226 0.085
I 0.362 0.728 0.085
I 0.432 0.442 0.226
I 0.780 0.839 0.921
I 0.008 0.360 0.382
I 0.533 0.860 0.431
I 0.598 0.404 0.561
I 0.933 0.939 0.227
I 0.203 0.620 0.768
Zn has 4 I at 2.59–2.61 Å; Fe has 6 I at 2.80–2.83 Å; Ni has 6 I at 2.74–2.77 Å.
Volume 32.67 Å³/atom. Energy +0.3 meV/atom.
By those neighbours, the Zn polyhedra share corners with one another and form sheets; the Fe polyhedra share edges with one another and form sheets; the Ni polyhedra share edges with one another and form sheets. All the bonds between cations and anions together form sheets.

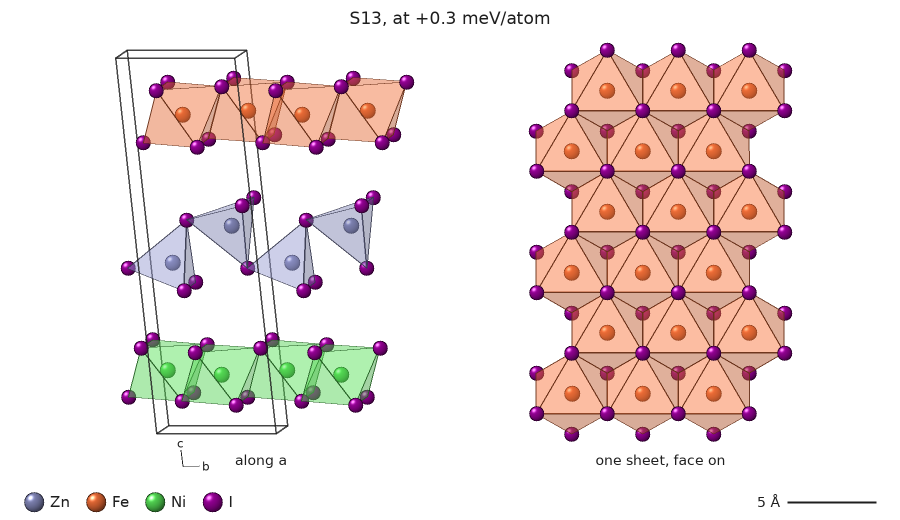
S13, at +0.3 meV/atom, seen along a (left) and as one sheet, face on (right), with its conventional cell outlined. Polyhedra are drawn round Zn, Fe and Ni.

S14, with 36 atoms in the cell that was calculated:
P1; a 4.026, b 13.774, c 21.262, α 87.0, β 90.0, γ 90.0
Zn 0.892 0.895 0.748
Zn 0.892 0.637 0.847
Zn 0.892 0.396 0.746
Zn 0.892 0.138 0.848
Fe 0.891 0.887 0.454
Fe 0.391 0.142 0.452
Fe 0.890 0.084 0.140
Fe 0.390 0.831 0.142
Ni 0.390 0.336 0.141
Ni 0.891 0.391 0.453
Ni 0.391 0.638 0.452
Ni 0.890 0.581 0.142
I 0.891 0.051 0.528
I 0.891 0.724 0.380
I 0.392 0.970 0.684
I 0.391 0.165 0.214
I 0.890 0.911 0.217
I 0.891 0.263 0.069
I 0.391 0.978 0.378
I 0.392 0.701 0.912
I 0.891 0.948 0.863
I 0.893 0.709 0.732
I 0.390 0.004 0.064
I 0.391 0.793 0.528
I 0.891 0.551 0.523
I 0.891 0.235 0.378
I 0.392 0.471 0.682
I 0.391 0.654 0.215
I 0.890 0.411 0.213
I 0.890 0.751 0.068
I 0.391 0.478 0.382
I 0.392 0.203 0.911
I 0.892 0.448 0.862
I 0.893 0.209 0.732
I 0.390 0.505 0.070
I 0.391 0.305 0.526
Zn has 4 I at 2.59–2.61 Å; Fe has 6 I at 2.80–2.84 Å; Ni has 6 I at 2.72–2.77 Å.
Volume 32.70 Å³/atom. Energy +0.3 meV/atom.
By those neighbours, the Zn polyhedra share corners with one another and form sheets; the Fe polyhedra share edges with one another and form chains; the Ni polyhedra share edges with one another and form chains. All the bonds between cations and anions together form sheets.

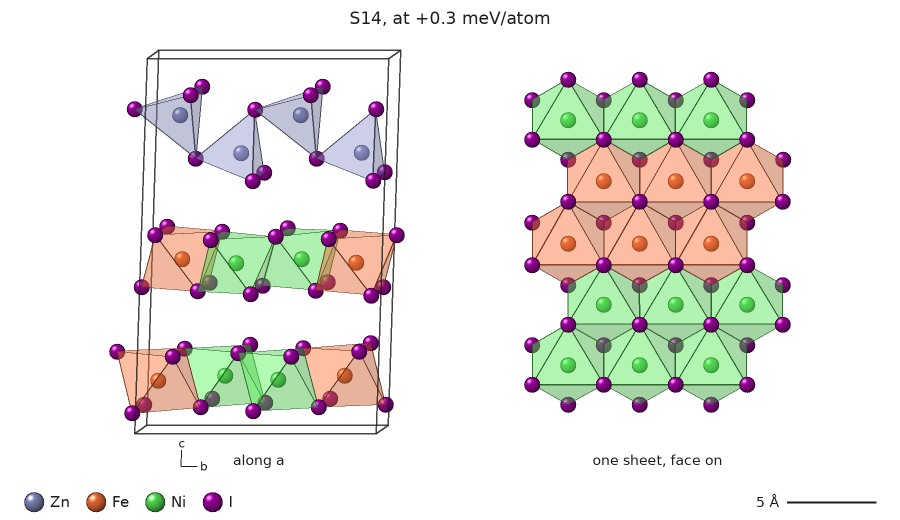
S14, at +0.3 meV/atom, seen along a (left) and as one sheet, face on (right), with its conventional cell outlined. Polyhedra are drawn round Zn, Fe and Ni.

S15, with 36 atoms in the cell that was calculated:
Pm; a 13.773, b 4.026, c 21.264, α 90.0, β 93.0, γ 90.0
Zn 1b 0.609 0.500 0.751
Zn 1b 0.867 0.500 0.852
Zn 1b 0.109 0.500 0.752
Zn 1b 0.368 0.500 0.852
Fe 1a 0.866 0.000 0.456
Fe 1b 0.920 0.500 0.144
Fe 1b 0.614 0.500 0.459
Fe 1a 0.172 0.000 0.146
Ni 1b 0.117 0.500 0.457
Ni 1a 0.669 0.000 0.146
Ni 1a 0.363 0.000 0.457
Ni 1b 0.423 0.500 0.146
I 1b 0.959 0.500 0.530
I 1b 0.276 0.500 0.386
I 1a 0.534 0.000 0.687
I 1a 0.839 0.000 0.218
I 1b 0.093 0.500 0.221
I 1b 0.742 0.500 0.073
I 1a 0.032 0.000 0.384
I 1a 0.802 0.000 0.916
I 1b 0.557 0.500 0.866
I 1b 0.796 0.500 0.736
I 1a 0.000 0.000 0.068
I 1a 0.205 0.000 0.528
I 1b 0.448 0.500 0.530
I 1b 0.775 0.500 0.381
I 1a 0.035 0.000 0.687
I 1a 0.349 0.000 0.219
I 1b 0.593 0.500 0.217
I 1b 0.254 0.500 0.073
I 1a 0.521 0.000 0.384
I 1a 0.304 0.000 0.916
I 1b 0.056 0.500 0.867
I 1b 0.296 0.500 0.736
I 1a 0.499 0.000 0.075
I 1a 0.706 0.000 0.534
Zn has 4 I at 2.60–2.61 Å; Fe has 6 I at 2.81–2.84 Å; Ni has 6 I at 2.72–2.77 Å.
Volume 32.70 Å³/atom. Energy +0.3 meV/atom.
By those neighbours, the Zn polyhedra share corners with one another and form sheets; the Fe polyhedra share edges with one another and form chains; the Ni polyhedra share edges with one another and form chains. All the bonds between cations and anions together form sheets.

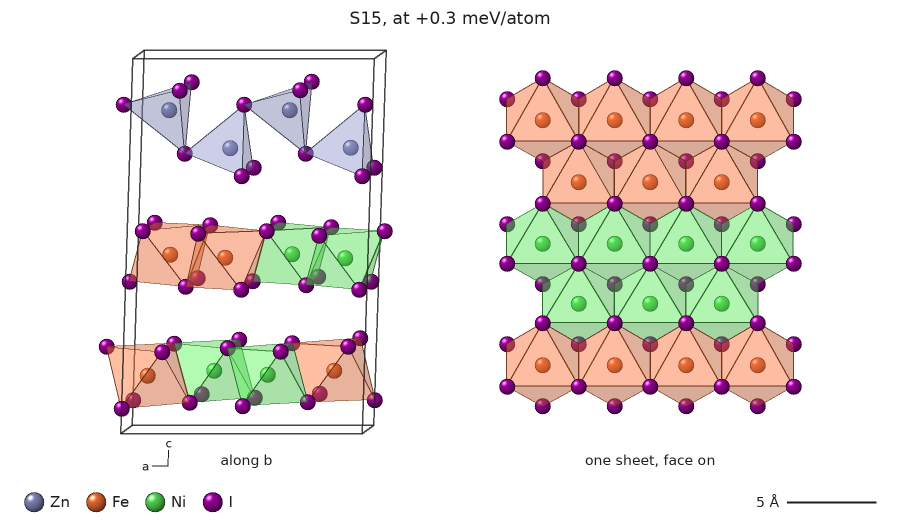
S15, at +0.3 meV/atom, seen along b (left) and as one sheet, face on (right), with its conventional cell outlined. Polyhedra are drawn round Zn, Fe and Ni.

S16, with 54 atoms in the cell that was calculated:
P1; a 6.879, b 12.097, c 21.588, α 79.3, β 87.9, γ 90.0
Zn 0.208 0.150 0.548
Zn 0.720 0.183 0.448
Zn 0.208 0.483 0.549
Zn 0.719 0.516 0.448
Zn 0.208 0.817 0.548
Zn 0.719 0.850 0.447
Fe 0.852 0.053 0.843
Fe 0.354 0.552 0.844
Fe 0.852 0.385 0.843
Fe 0.815 0.615 0.156
Fe 0.314 0.784 0.154
Fe 0.852 0.721 0.843
Ni 0.353 0.218 0.844
Ni 0.815 0.281 0.155
Ni 0.314 0.446 0.155
Ni 0.354 0.888 0.844
Ni 0.816 0.952 0.155
Ni 0.314 0.117 0.154
I 0.203 0.076 0.771
I 0.017 0.194 0.918
I 0.060 0.295 0.612
I 0.154 0.306 0.083
I 0.653 0.468 0.082
I 0.472 0.258 0.225
I 0.506 0.029 0.917
I 0.588 0.370 0.384
I 0.098 0.188 0.433
I 0.582 0.145 0.564
I 0.978 0.419 0.228
I 0.686 0.244 0.768
I 0.201 0.406 0.770
I 0.007 0.527 0.920
I 0.063 0.628 0.613
I 0.161 0.635 0.081
I 0.663 0.812 0.081
I 0.465 0.586 0.228
I 0.507 0.356 0.918
I 0.586 0.704 0.384
I 0.097 0.521 0.433
I 0.582 0.478 0.564
I 0.969 0.763 0.230
I 0.695 0.578 0.767
I 0.201 0.748 0.770
I 0.018 0.862 0.918
I 0.060 0.962 0.612
I 0.152 0.979 0.082
I 0.656 0.140 0.083
I 0.475 0.930 0.227
I 0.509 0.700 0.918
I 0.589 0.038 0.384
I 0.097 0.854 0.433
I 0.582 0.812 0.563
I 0.976 0.093 0.227
I 0.687 0.912 0.768
Zn has 4 I at 2.59–2.61 Å; Fe has 6 I at 2.80–2.85 Å; Ni has 6 I at 2.74–2.78 Å.
Volume 32.66 Å³/atom. Energy +0.3 meV/atom.
By those neighbours, the Zn polyhedra share corners with one another and form sheets; the Fe polyhedra share edges with one another and form chains and sheets; the Ni polyhedra share edges with one another and form isolated groups and chains. All the bonds between cations and anions together form sheets.

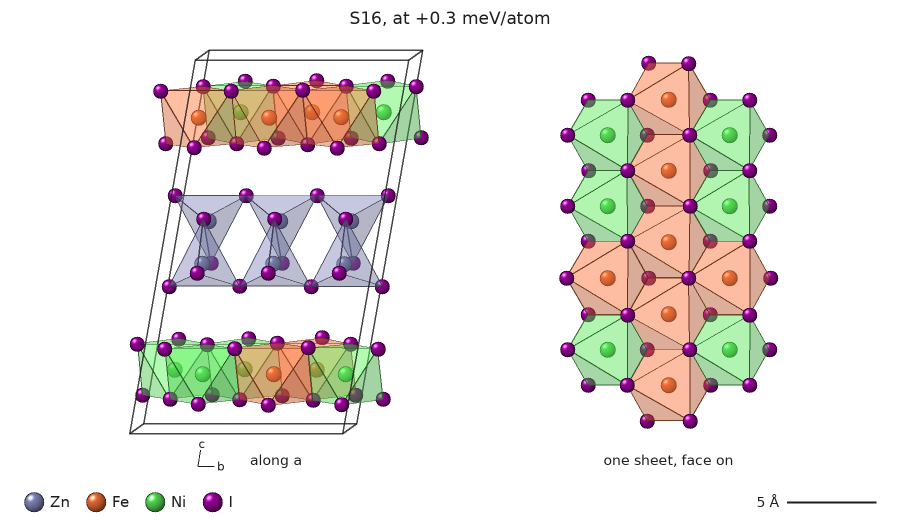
S16, at +0.3 meV/atom, seen along a (left) and as one sheet, face on (right), with its conventional cell outlined. Polyhedra are drawn round Zn, Fe and Ni.

S17, with 54 atoms in the cell that was calculated:
P1; a 6.879, b 12.096, c 21.599, α 79.2, β 87.9, γ 90.0
Zn 0.210 0.150 0.547
Zn 0.722 0.184 0.447
Zn 0.211 0.483 0.548
Zn 0.722 0.517 0.447
Zn 0.212 0.817 0.549
Zn 0.724 0.850 0.448
Fe 0.859 0.053 0.842
Fe 0.317 0.448 0.154
Fe 0.360 0.552 0.844
Fe 0.858 0.384 0.843
Fe 0.819 0.617 0.155
Fe 0.859 0.721 0.843
Ni 0.359 0.217 0.844
Ni 0.819 0.279 0.155
Ni 0.317 0.786 0.154
Ni 0.360 0.887 0.843
Ni 0.819 0.950 0.155
Ni 0.317 0.114 0.154
I 0.210 0.077 0.771
I 0.023 0.193 0.917
I 0.063 0.295 0.612
I 0.155 0.301 0.082
I 0.666 0.469 0.081
I 0.478 0.253 0.226
I 0.512 0.028 0.916
I 0.589 0.372 0.383
I 0.100 0.189 0.432
I 0.584 0.145 0.562
I 0.972 0.419 0.229
I 0.693 0.244 0.768
I 0.207 0.405 0.770
I 0.014 0.527 0.919
I 0.067 0.628 0.613
I 0.164 0.646 0.080
I 0.658 0.812 0.082
I 0.469 0.596 0.228
I 0.514 0.356 0.918
I 0.592 0.706 0.383
I 0.100 0.522 0.433
I 0.585 0.478 0.563
I 0.982 0.764 0.228
I 0.702 0.578 0.767
I 0.207 0.748 0.770
I 0.023 0.862 0.917
I 0.064 0.963 0.612
I 0.158 0.974 0.083
I 0.660 0.139 0.083
I 0.476 0.926 0.225
I 0.515 0.700 0.918
I 0.592 0.038 0.383
I 0.102 0.855 0.433
I 0.587 0.811 0.564
I 0.979 0.091 0.226
I 0.693 0.911 0.768
Zn has 4 I at 2.60–2.61 Å; Fe has 6 I at 2.80–2.85 Å; Ni has 6 I at 2.74–2.78 Å.
Volume 32.67 Å³/atom. Energy +0.3 meV/atom.
By those neighbours, the Zn polyhedra share corners with one another and form sheets; the Fe polyhedra share edges with one another and form chains and sheets; the Ni polyhedra share edges with one another and form isolated groups and chains. All the bonds between cations and anions together form sheets.

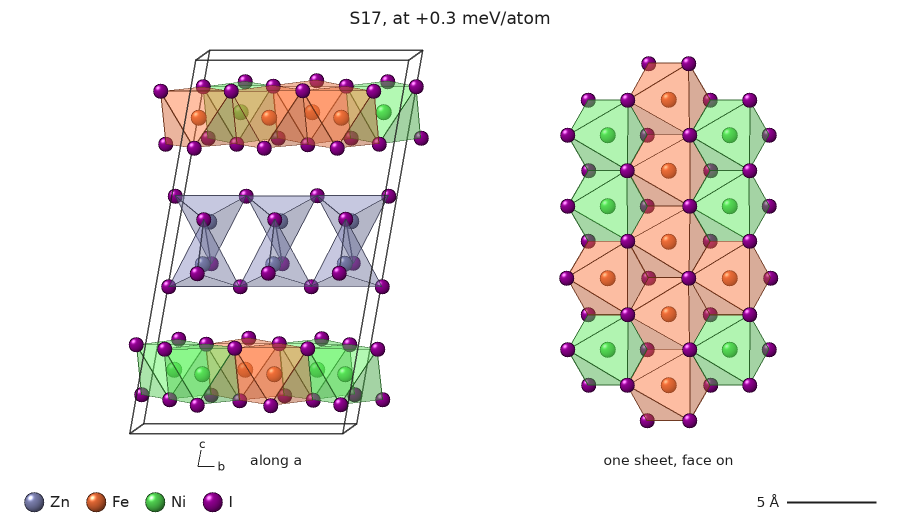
S17, at +0.3 meV/atom, seen along a (left) and as one sheet, face on (right), with its conventional cell outlined. Polyhedra are drawn round Zn, Fe and Ni.

S18, with 18 atoms in the cell that was calculated:
P1; a 4.028, b 6.878, c 21.248, α 93.0, β 90.0, γ 90.0
Zn 0.206 0.863 0.549
Zn 0.207 0.346 0.449
Fe 0.705 0.354 0.848
Fe 0.205 0.852 0.847
Ni 0.206 0.239 0.159
Ni 0.706 0.741 0.158
I 0.705 0.672 0.770
I 0.705 0.030 0.923
I 0.707 0.013 0.614
I 0.206 0.896 0.087
I 0.706 0.394 0.088
I 0.206 0.587 0.229
I 0.205 0.532 0.924
I 0.707 0.475 0.385
I 0.207 0.968 0.434
I 0.207 0.489 0.564
I 0.706 0.083 0.230
I 0.205 0.176 0.772
Zn has 4 I at 2.60–2.61 Å; Fe has 6 I at 2.81–2.83 Å; Ni has 6 I at 2.74–2.77 Å.
Volume 32.65 Å³/atom. Energy +0.4 meV/atom.

S19, with 18 atoms in the cell that was calculated:
Pm; a 6.877, b 4.028, c 21.270, α 90.0, β 92.2, γ 90.0
Zn 1a 0.209 0.000 0.453
Zn 1a 0.722 0.000 0.554
Fe 1b 0.358 0.500 0.154
Fe 1a 0.857 0.000 0.155
Ni 1a 0.819 0.000 0.844
Ni 1b 0.317 0.500 0.845
I 1a 0.202 0.000 0.230
I 1b 0.014 0.500 0.079
I 1b 0.063 0.500 0.389
I 1a 0.159 0.000 0.915
I 1b 0.661 0.500 0.915
I 1a 0.474 0.000 0.774
I 1a 0.516 0.000 0.078
I 1b 0.590 0.500 0.618
I 1a 0.100 0.000 0.569
I 1a 0.584 0.000 0.439
I 1b 0.978 0.500 0.773
I 1b 0.699 0.500 0.232
Zn has 4 I at 2.59–2.61 Å; Fe has 6 I at 2.81–2.83 Å; Ni has 6 I at 2.74–2.77 Å.
Volume 32.71 Å³/atom. Energy +0.4 meV/atom.

S20, with 18 atoms in the cell that was calculated:
Pm; a 6.877, b 4.028, c 21.280, α 90.0, β 92.3, γ 90.0
Zn 1a 0.213 0.000 0.448
Zn 1a 0.725 0.000 0.549
Fe 1a 0.824 0.000 0.846
Fe 1b 0.322 0.500 0.847
Ni 1b 0.366 0.500 0.157
Ni 1a 0.865 0.000 0.157
I 1a 0.210 0.000 0.227
I 1b 0.022 0.500 0.086
I 1b 0.066 0.500 0.384
I 1a 0.166 0.000 0.923
I 1b 0.667 0.500 0.922
I 1a 0.479 0.000 0.771
I 1a 0.524 0.000 0.086
I 1b 0.595 0.500 0.613
I 1a 0.104 0.000 0.564
I 1a 0.588 0.000 0.434
I 1b 0.982 0.500 0.770
I 1b 0.706 0.500 0.228
Zn has 4 I at 2.59–2.61 Å; Fe has 6 I at 2.81–2.83 Å; Ni has 6 I at 2.74–2.77 Å.
Volume 32.72 Å³/atom. Energy +0.4 meV/atom.

S188, with 18 atoms in the cell that was calculated:
P1; a 4.023, b 7.010, c 20.444, α 97.4, β 90.0, γ 90.0
Zn 0.995 0.822 0.546
Zn 0.994 0.184 0.459
Fe 0.999 0.062 0.161
Fe 0.499 0.563 0.160
Ni 0.497 0.438 0.837
Ni 0.996 0.939 0.837
I 0.996 0.577 0.764
I 0.497 0.801 0.910
I 0.495 0.662 0.597
I 0.999 0.700 0.081
I 0.499 0.199 0.082
I 0.999 0.427 0.239
I 0.997 0.300 0.911
I 0.494 0.343 0.408
I 0.994 0.815 0.418
I 0.995 0.190 0.587
I 0.499 0.925 0.240
I 0.496 0.079 0.763
Zn has 4 I at 2.59–2.61 Å; Fe has 6 I at 2.82–2.84 Å; Ni has 6 I at 2.76–2.78 Å.
Volume 31.76 Å³/atom. Energy +3.3 meV/atom.
By those neighbours, the Zn polyhedra share corners and edges with one another and form chains; the Fe polyhedra share edges with one another and form sheets; the Ni polyhedra share edges with one another and form sheets. All the bonds between cations and anions together form chains and sheets.

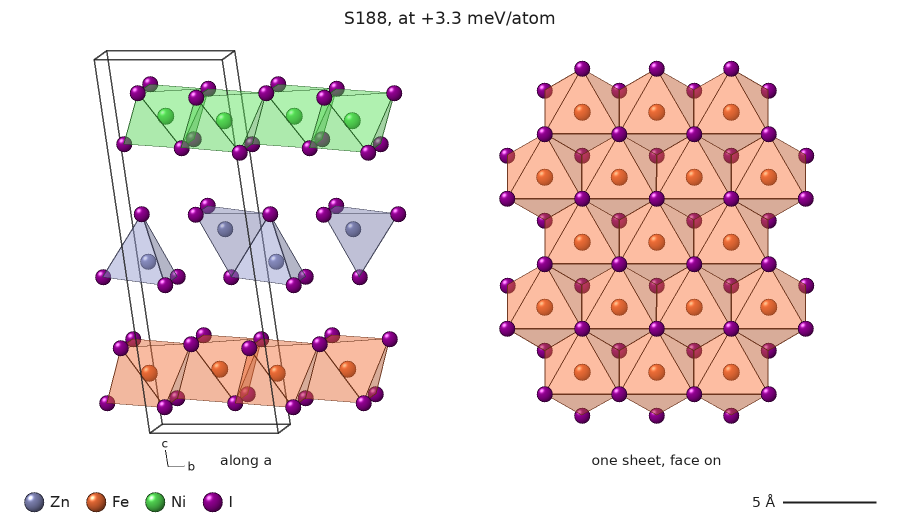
S188, at +3.3 meV/atom, seen along a (left) and as one sheet, face on (right), with its conventional cell outlined. Polyhedra are drawn round Zn, Fe and Ni.

S190, with 36 atoms in the cell that was calculated:
P1; a 4.025, b 6.867, c 43.307, α 91.1, β 90.0, γ 90.0
Zn 0.982 0.830 0.577
Zn 0.984 0.323 0.527
Zn 0.484 0.817 0.083
Zn 0.481 0.088 0.021
Fe 0.980 0.216 0.873
Fe 0.480 0.716 0.873
Fe 0.488 0.206 0.380
Fe 0.989 0.705 0.380
Ni 0.977 0.535 0.720
Ni 0.477 0.036 0.720
Ni 0.485 0.523 0.227
Ni 0.985 0.024 0.228
I 0.977 0.867 0.685
I 0.977 0.207 0.755
I 0.482 0.695 0.608
I 0.980 0.556 0.910
I 0.480 0.378 0.835
I 0.480 0.054 0.910
I 0.478 0.706 0.755
I 0.981 0.219 0.989
I 0.982 0.700 0.520
I 0.984 0.208 0.583
I 0.980 0.878 0.835
I 0.477 0.363 0.685
I 0.485 0.854 0.193
I 0.485 0.195 0.262
I 0.984 0.686 0.115
I 0.489 0.545 0.418
I 0.988 0.368 0.343
I 0.988 0.043 0.417
I 0.985 0.693 0.262
I 0.484 0.182 0.495
I 0.481 0.708 0.025
I 0.483 0.197 0.079
I 0.488 0.867 0.343
I 0.985 0.351 0.193
Zn has 4 I at 2.59–2.62 Å; Fe has 6 I at 2.80–2.83 Å; Ni has 6 I at 2.74–2.77 Å.
Volume 33.25 Å³/atom. Energy +3.4 meV/atom.
By those neighbours, the Zn polyhedra share corners and edges with one another and form chains and sheets; the Fe polyhedra share edges with one another and form sheets; the Ni polyhedra share edges with one another and form sheets. All the bonds between cations and anions together form chains and sheets.

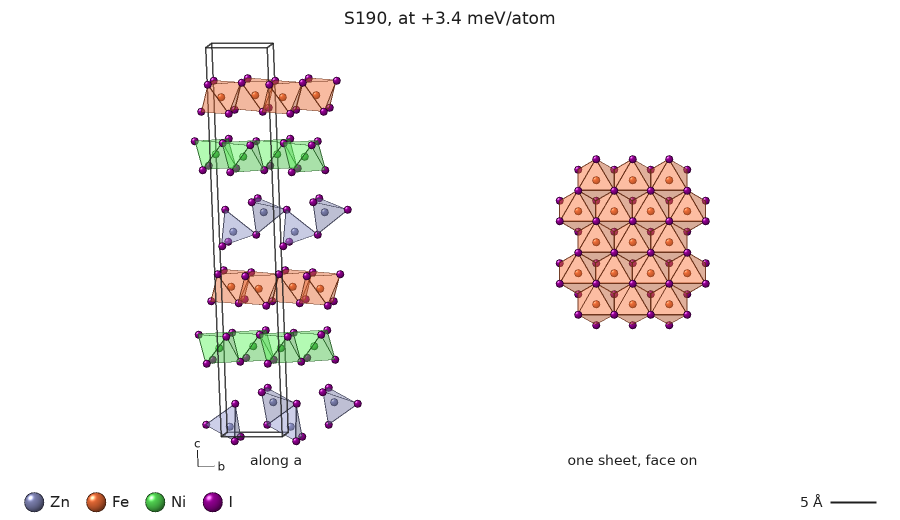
S190, at +3.4 meV/atom, seen along a (left) and as one sheet, face on (right), with its conventional cell outlined. Polyhedra are drawn round Zn, Fe and Ni.

S194, with 18 atoms in the cell that was calculated:
P1; a 4.022, b 7.012, c 20.316, α 90.9, β 90.0, γ 90.0
Zn 0.987 0.840 0.453
Zn 0.985 0.449 0.539
Fe 0.488 0.653 0.154
Fe 0.988 0.154 0.154
Ni 0.986 0.139 0.831
Ni 0.486 0.639 0.831
I 0.988 0.823 0.233
I 0.488 0.983 0.075
I 0.486 0.016 0.402
I 0.986 0.809 0.905
I 0.486 0.308 0.904
I 0.986 0.470 0.757
I 0.988 0.483 0.075
I 0.485 0.272 0.590
I 0.984 0.803 0.580
I 0.987 0.486 0.412
I 0.486 0.968 0.757
I 0.488 0.325 0.233
Zn has 4 I at 2.59–2.61 Å; Fe has 6 I at 2.82–2.84 Å; Ni has 6 I at 2.76–2.78 Å.
Volume 31.82 Å³/atom. Energy +3.6 meV/atom.
By those neighbours, the Zn polyhedra share corners and edges with one another and form chains; the Fe polyhedra share edges with one another and form sheets; the Ni polyhedra share edges with one another and form sheets. All the bonds between cations and anions together form chains and sheets.

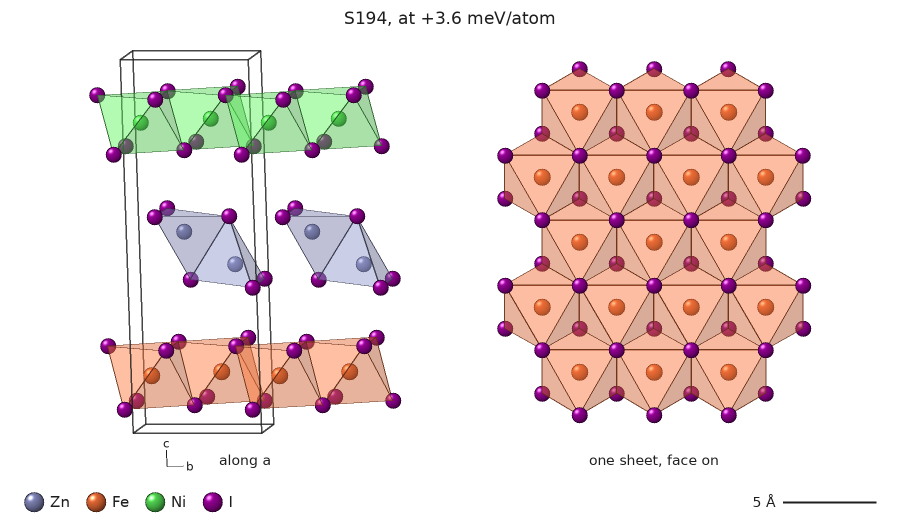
S194, at +3.6 meV/atom, seen along a (left) and as one sheet, face on (right), with its conventional cell outlined. Polyhedra are drawn round Zn, Fe and Ni.

The lowest state's formation energy from the elements is -0.490 eV per atom. It lies at +12.6 meV/atom against the lowest mixture of the competing phases that were tried. At 0 K in this potential, ZnFeNiI6 is unstable against decomposition into FeI2, NiI2 and ZnI2. In this potential, at 100, 200, 300, 450, 600 and 750 K ZnFeNiI6 is unstable, and would split into FeI2, NiI2 and ZnI2; at 900 K it is unstable, and would split into FeI2, NiI2 and ZnI2 gas.
